# The vibrations of Cs2KZn6H12Au3N6O30

The nominal charges in Cs2KZn6H12Au3N6O30 are Cs +1, K +1, Zn +2, H +1, Au +1, N +5 and O -2. These are the harmonic vibrations of its low states, in a learned interatomic potential.

## S1, at 0.0 meV/atom

Harmonic phonons, in a supercell of 60 atoms: the mean frequency is 20.71 THz and the highest 113.49 THz.
This small supercell only interpolates most wave vectors, so imaginary modes in it are weak evidence of instability. They came out at q = (0, 0.5, 0.5), 2.54i THz (its cell is too large to follow); q = (0, 0.5, 0), 2.52i THz (its cell is too large to follow); q = (0.5, 0.5, 0.5), 2.39i THz (its cell is too large to follow); q = (0.5, 0.5, 0), 2.36i THz (its cell is too large to follow).
On the mesh, 2.2% of the modes came out below 0.3i THz. Imaginary modes count as real in what follows.
The zero-point energy is 128.8 meV/atom. The vibrational free energy is 91.5 meV/atom at 300 K and -116.9 at 900 K, with entropies of 2.63 and 5.12 k per atom.

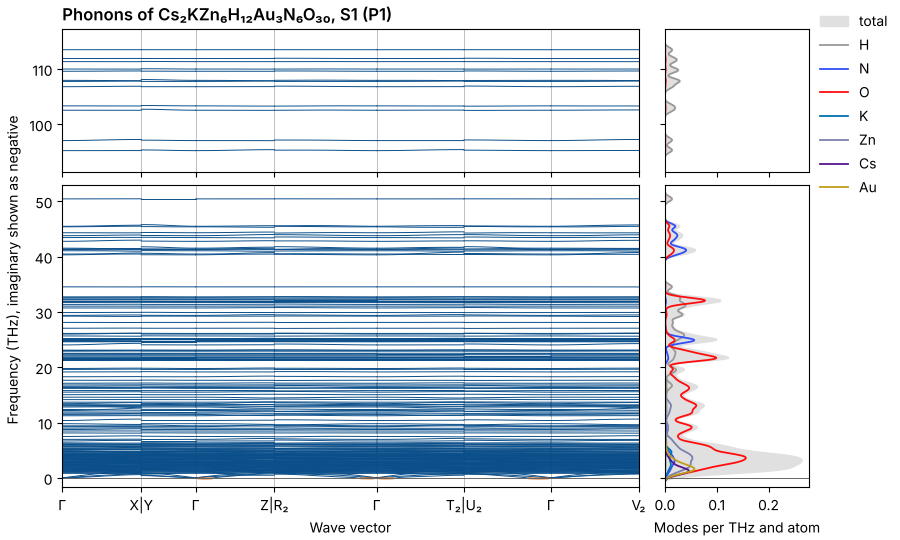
The phonon dispersion of S1, the lowest state, and its density of states by element, from finite displacements in a supercell of 480 atoms in the learned potential, with no splitting of longitudinal and transverse optical modes at Γ (the frequency axis is broken). A branch dips to 0.11i THz, but only where it is interpolated: at the wave vectors that the supercell holds, none is imaginary. The search's smaller supercell had given 2.54i THz at q = (0, 0.5, 0.5), which this one doesn't bear out. The top tenth of the frequency range, which ends near 113.5 THz, is 94% H by kinetic energy, and the lowest 15% of the modes are 34% O, 22% Au, 18% Cs and 17% Zn.

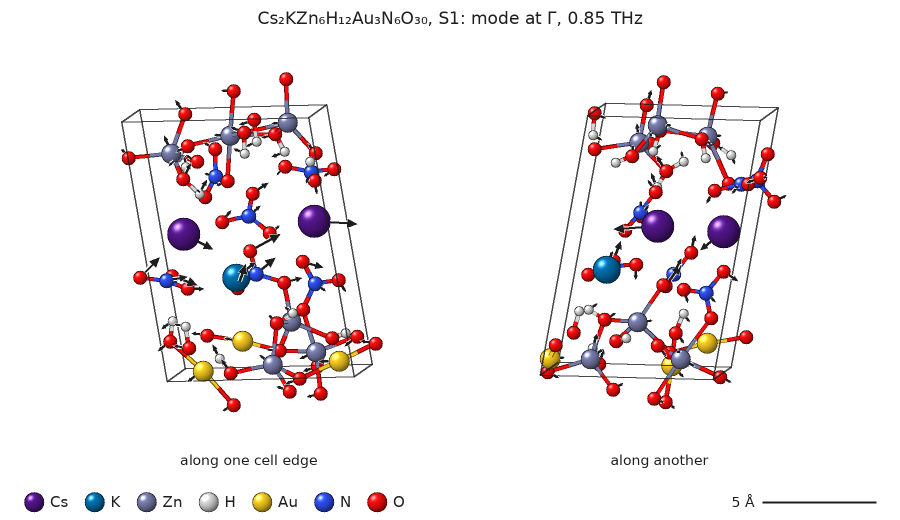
The lowest optical mode at Γ, in S1: 0.85 THz (28 cm⁻¹). By kinetic energy it is 52% Cs, 22% O and 14% Au. The arrows give the atoms' displacements, much enlarged and seen along two edges of the cell. Those under 15% of the largest are left out.

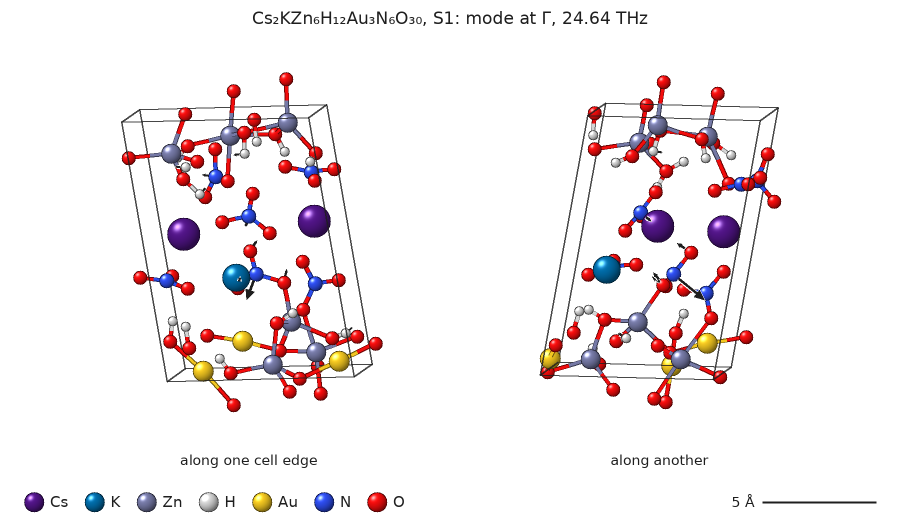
The mode at Γ in which N carries most of the motion, in S1: 24.64 THz (822 cm⁻¹). By kinetic energy it is 76% N and 23% O. The arrows give the atoms' displacements, much enlarged and seen along two edges of the cell. Those under 15% of the largest are left out.

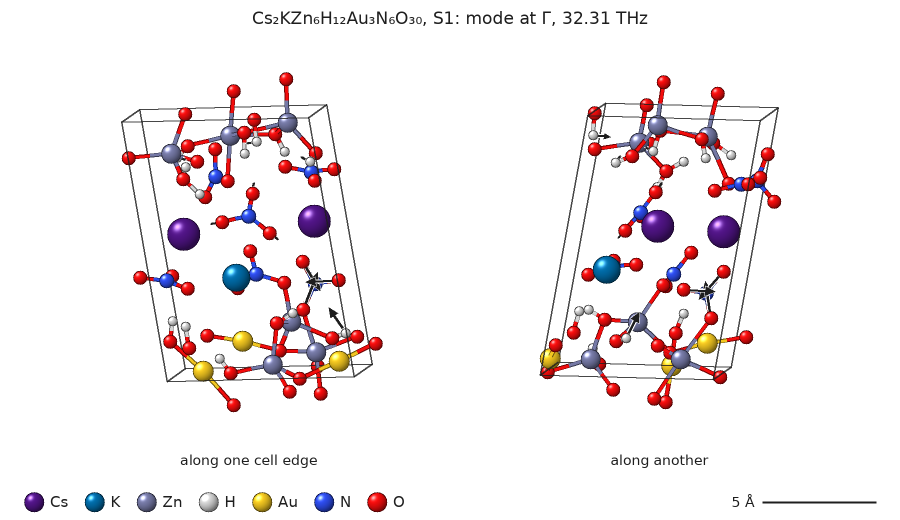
The mode at Γ in which O carries most of the motion, in S1: 32.31 THz (1078 cm⁻¹). By kinetic energy it is 97% O. The arrows give the atoms' displacements, much enlarged and seen along two edges of the cell. Those under 15% of the largest are left out.

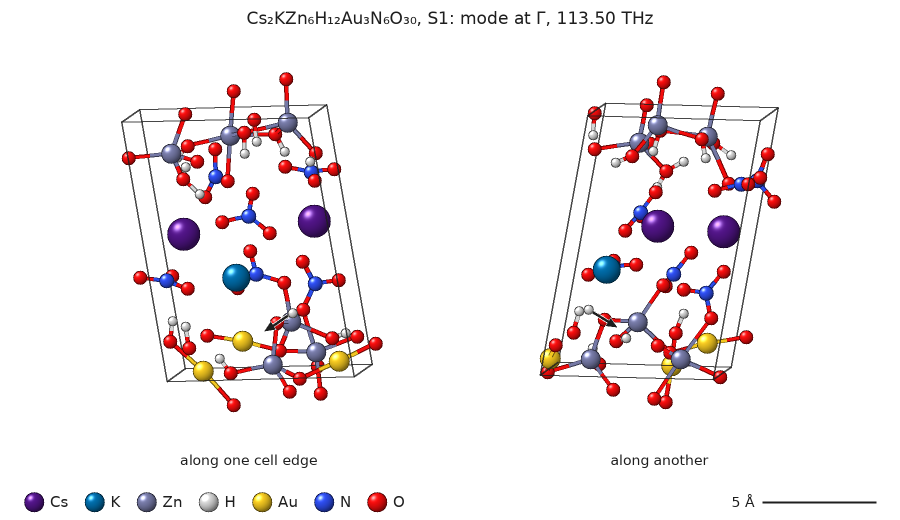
The highest mode at Γ, in S1: 113.50 THz (3786 cm⁻¹). By kinetic energy it is 94% H. The arrows give the atoms' displacements, much enlarged and seen along two edges of the cell. Those under 15% of the largest are left out.

## S8, at +1.6 meV/atom

Harmonic phonons, in a supercell of 120 atoms: the mean frequency is 20.66 THz and the highest 115.04 THz.
This small supercell only interpolates most wave vectors, so imaginary modes in it are weak evidence of instability. They came out at q = (0, 0.5, 0), 1.93i THz (its cell is too large to follow); q = (0, 0.5, 0.5), 1.92i THz (its cell is too large to follow); q = (0.5, 0, 0.5), 1.53i THz (its cell is too large to follow); q = (0.5, 0, 0), 1.49i THz (its cell is too large to follow).
On the mesh, 1.0% of the modes came out below 0.3i THz. Imaginary modes count as real in what follows.
The zero-point energy is 128.3 meV/atom. The vibrational free energy is 91.9 meV/atom at 300 K and -115.9 at 900 K, with entropies of 2.61 and 5.11 k per atom.

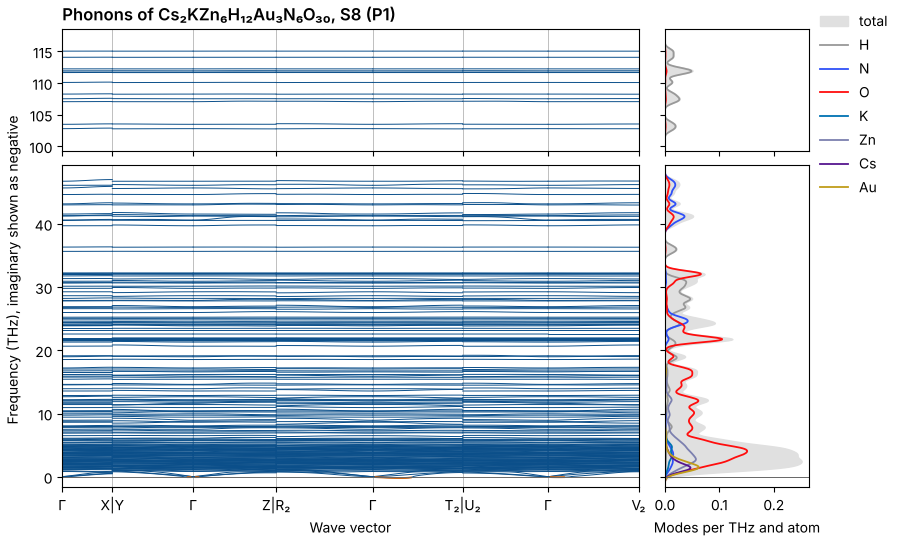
The phonon dispersion of S8, at +1.6 meV/atom, and its density of states by element, from finite displacements in a supercell of 960 atoms in the learned potential, with no splitting of longitudinal and transverse optical modes at Γ (the frequency axis is broken). A branch dips to 0.19i THz, but only where it is interpolated: at the wave vectors that the supercell holds, none is imaginary. The search's smaller supercell had given 1.93i THz at q = (0, 0.5, 0), which this one doesn't bear out. The top tenth of the frequency range, which ends near 115.1 THz, is 94% H by kinetic energy, and the lowest 15% of the modes are 33% O, 24% Au, 18% Cs and 16% Zn.

## S9, at +1.7 meV/atom

Harmonic phonons, in a supercell of 120 atoms: the mean frequency is 20.69 THz and the highest 114.40 THz.
This small supercell only interpolates most wave vectors, so imaginary modes in it are weak evidence of instability. They came out at q = (0, 0.5, 0.5), 1.54i THz (its cell is too large to follow); q = (0, 0.5, 0), 1.48i THz (its cell is too large to follow); q = (0.5, 0, 0.5), 1.27i THz (its cell is too large to follow); q = (0.5, 0, 0), 1.17i THz (its cell is too large to follow).
On the mesh, 0.7% of the modes came out below 0.3i THz. Imaginary modes count as real in what follows.
The zero-point energy is 128.4 meV/atom. The vibrational free energy is 91.8 meV/atom at 300 K and -116.3 at 900 K, with entropies of 2.62 and 5.12 k per atom.

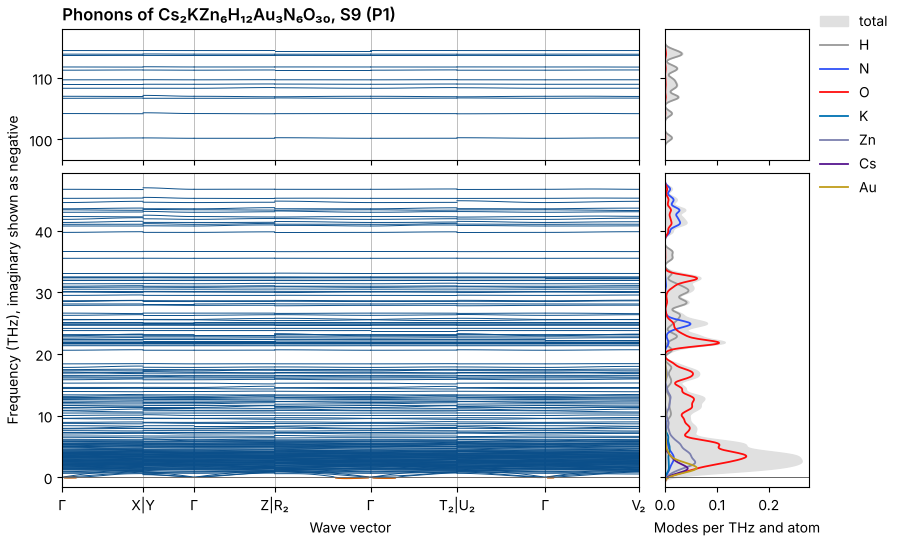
The phonon dispersion of S9, at +1.7 meV/atom, and its density of states by element, from finite displacements in a supercell of 480 atoms in the learned potential, with no splitting of longitudinal and transverse optical modes at Γ (the frequency axis is broken). A branch dips to 0.15i THz, but only where it is interpolated: at the wave vectors that the supercell holds, none is imaginary. The search's smaller supercell had given 1.54i THz at q = (0, 0.5, 0.5), which this one doesn't bear out. The top tenth of the frequency range, which ends near 114.4 THz, is 94% H by kinetic energy, and the lowest 15% of the modes are 32% O, 24% Au, 17% Cs and 17% Zn.
